# Inelastic neutron scattering: Yb2Os3S8O24, polymorph S4

The nominal charges in Yb2Os3S8O24 are Yb +2, Os +4, S +4 and O -2.

The phonons here are calculated in the learned interatomic potential that was used for the structure search.

A neutron that creates a phonon loses that phonon's energy, so the scattering at each momentum transfer Q maps the spectrum. For one mode of angular frequency ω and eigenvector e, the strength is |Σ b·exp(−Q·U·Q/2)·(Q·e)/√m|²·(n + 1)·ħ/(2ω). Σ runs over the primitive cell's N atoms, b is the natural element's coherent scattering length in pymatgen's table, U the atom's mean square displacement, m its mass and n the mode's occupation. The dynamical matrix is taken at Q with the atoms' positions in its phases, so e already holds the phase factor through which the atoms interfere. S(Q, E) is the sum of the strengths in an energy bin, averaged over the directions of Q, and divided by N and by the bin's width. Modes under 0.1 THz are left out.

## Polymorph S4

The phonons are the learned potential's, from a supercell of 3182 atoms. In each of 40 shells of Q, 0.25 1/Å thick, 100 vectors were drawn at random. The table gives S(Q, E) in thousandths of fm² per meV and atom, averaged over ranges of Q in 1/Å. Empty rows are skipped. Below the optical modes the scattering comes from few of the vectors, and is the least sure. Warming fills the low modes, but its thermal factor also weakens every one-phonon line, so the warm spectrum can lie under the cold one at high energies.

| Energy (meV) | 20 K, Q 0 to 2 | 20 K, Q 2 to 4 | 20 K, Q 4 to 6 | 20 K, Q 6 to 8 | 20 K, Q 8 to 10 | 300 K, Q 2 to 10 |
| --- | --- | --- | --- | --- | --- | --- |
| 0.0 to 2.6 | 0.5 | 5.2 | 20.8 | 28.9 | 45.9 | 170.1 |
| 2.6 to 5.2 | 2.7 | 22.5 | 60.2 | 102.9 | 173.0 | 362.4 |
| 5.2 to 7.9 | 3.5 | 34.7 | 80.3 | 155.3 | 246.9 | 362.5 |
| 7.9 to 10.5 | 2.7 | 30.3 | 70.6 | 132.0 | 203.4 | 236.2 |
| 10.5 to 13.1 | 2.7 | 31.3 | 74.6 | 133.3 | 206.6 | 189.3 |
| 13.1 to 15.7 | 2.0 | 22.9 | 56.7 | 96.7 | 152.1 | 117.9 |
| 15.7 to 18.3 | 2.7 | 27.4 | 71.1 | 117.3 | 178.9 | 122.3 |
| 18.3 to 20.9 | 2.0 | 19.1 | 47.9 | 82.6 | 125.7 | 78.4 |
| 20.9 to 23.6 | 2.1 | 20.0 | 51.4 | 84.7 | 126.9 | 74.7 |
| 23.6 to 26.2 | 1.6 | 14.9 | 37.0 | 62.3 | 98.7 | 53.7 |
| 26.2 to 28.8 | 1.6 | 13.9 | 35.7 | 57.0 | 89.6 | 47.0 |
| 28.8 to 31.4 | 1.6 | 11.9 | 31.8 | 54.4 | 82.7 | 41.8 |
| 31.4 to 34.0 | 1.3 | 10.3 | 27.5 | 45.5 | 68.9 | 34.2 |
| 34.0 to 36.7 | 0.8 | 6.5 | 16.0 | 26.6 | 40.6 | 20.0 |
| 36.7 to 39.3 | 1.7 | 13.4 | 34.4 | 57.6 | 87.9 | 40.4 |
| 39.3 to 41.9 | 0.9 | 5.4 | 14.7 | 22.1 | 35.9 | 15.8 |
| 41.9 to 44.5 | 0.9 | 6.1 | 16.4 | 27.2 | 42.0 | 18.7 |
| 44.5 to 47.1 | 0.1 | 1.0 | 2.4 | 4.1 | 6.9 | 2.9 |
| 47.1 to 49.8 | 0.2 | 1.7 | 4.2 | 7.0 | 11.1 | 5.0 |
| 49.8 to 52.4 | 0.9 | 5.3 | 14.0 | 24.4 | 34.9 | 12.3 |
| 52.4 to 55.0 | 0.5 | 2.1 | 6.0 | 10.9 | 16.1 | 6.0 |
| 55.0 to 57.6 | 0.4 | 2.6 | 7.5 | 12.7 | 19.4 | 7.6 |
| 57.6 to 60.2 | 0.3 | 1.9 | 5.4 | 9.5 | 14.5 | 5.4 |
| 60.2 to 62.8 | 0.7 | 3.6 | 10.7 | 19.7 | 26.8 | 9.9 |
| 62.8 to 65.5 | 1.2 | 5.6 | 15.7 | 28.1 | 40.2 | 15.6 |
| 65.5 to 68.1 | 0.4 | 1.7 | 5.2 | 9.2 | 13.7 | 4.9 |
| 70.7 to 73.3 | 0.2 | 1.1 | 4.1 | 6.2 | 9.6 | 3.3 |
| 73.3 to 75.9 | 0.8 | 3.5 | 12.3 | 20.1 | 30.4 | 11.4 |
| 75.9 to 78.6 | 1.0 | 4.5 | 15.1 | 24.6 | 38.1 | 14.0 |
| 78.6 to 81.2 | 0.6 | 2.9 | 10.1 | 16.4 | 25.3 | 8.7 |
| 81.2 to 83.8 | 0.5 | 2.2 | 7.8 | 12.6 | 18.3 | 7.0 |
| 83.8 to 86.4 | 0.9 | 3.9 | 14.0 | 22.7 | 34.6 | 12.8 |
| 91.7 to 94.3 | 0.1 | 0.3 | 0.8 | 1.2 | 2.4 | 0.9 |
| 94.3 to 96.9 | 0.2 | 1.0 | 2.8 | 5.2 | 7.6 | 3.2 |
| 112.6 to 115.2 | 0.2 | 1.0 | 2.1 | 4.2 | 5.7 | 2.2 |
| 117.8 to 120.5 | 0.2 | 0.9 | 2.0 | 4.8 | 6.1 | 2.4 |
| 120.5 to 123.1 | 0.2 | 0.8 | 2.3 | 4.5 | 6.2 | 2.4 |
| 125.7 to 128.3 | 0.6 | 2.5 | 6.2 | 13.2 | 17.4 | 6.7 |
| 128.3 to 130.9 | 0.4 | 1.7 | 4.2 | 8.9 | 11.6 | 4.7 |
| 130.9 to 133.5 | 0.2 | 0.8 | 2.0 | 4.1 | 5.7 | 2.2 |
| 133.5 to 136.2 | 0.5 | 2.5 | 5.5 | 12.3 | 15.9 | 5.9 |
| 138.8 to 141.4 | 0.2 | 2.5 | 4.2 | 9.5 | 12.6 | 4.8 |
| 141.4 to 144.0 | 0.2 | 1.8 | 2.9 | 6.9 | 8.6 | 3.4 |
| 144.0 to 146.6 | 0.1 | 1.5 | 2.3 | 5.4 | 6.9 | 2.7 |
| 146.6 to 149.3 | 0.1 | 0.6 | 1.1 | 2.6 | 3.2 | 1.3 |
| 149.3 to 151.9 | 0.0 | 0.4 | 0.4 | 1.0 | 1.4 | 0.5 |
| 151.9 to 154.5 | 0.1 | 0.6 | 1.0 | 2.4 | 3.0 | 1.2 |
| 154.5 to 157.1 | 0.1 | 0.6 | 0.9 | 2.2 | 2.9 | 1.1 |
| 157.1 to 159.7 | 0.0 | 0.1 | 0.2 | 0.5 | 0.8 | 0.3 |
| 162.4 to 165.0 | 0.1 | 0.7 | 1.1 | 2.6 | 3.5 | 1.1 |

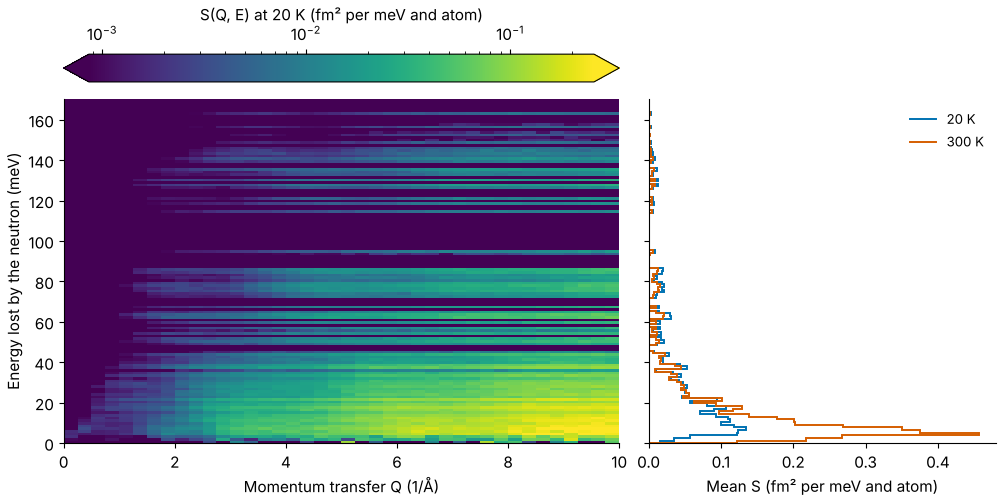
The coherent one-phonon scattering by a powder of S4 at 20 K (left, on a logarithmic scale), and its mean over Q from 2 to 10 1/Å at two temperatures (right). The speckle comes from sampling 100 vectors in each shell of Q.

These are the peaks of the mean spectrum at 20 K. A peak is a bin, 1.31 meV wide, that stands over three combined standard errors above the dip between it and any higher one. The search starts after the first bin that lies wholly above 0.1 THz, and at most the ten highest are listed.

| Energy (meV) | THz | S (fm² per meV and atom) | Standard error of S over ten batches of directions |
| --- | --- | --- | --- |
| 7.2 | 1.74 | 0.1350 | ±0.0035 |
| 11.1 | 2.69 | 0.1128 | ±0.0016 |
| 17.7 | 4.27 | 0.1070 | ±0.0011 |
| 21.6 | 5.22 | 0.0949 | ±0.0011 |
| 24.2 | 5.86 | 0.0555 | ±0.0008 |
| 28.1 | 6.81 | 0.0529 | ±0.0007 |
| 33.4 | 8.07 | 0.0446 | ±0.0007 |
| 37.3 | 9.02 | 0.0537 | ±0.0007 |
| 43.9 | 10.61 | 0.0277 | ±0.0007 |
| 62.2 | 15.04 | 0.0304 | ±0.0005 |

## Limits

The bars cover the sampling alone. Incoherent scattering, absorption, scattering by several phonons and the modes' widths are left out, as is which Q and E an instrument can reach. No separate long-range electric term is added to the phonons, so the splitting of longitudinal from transverse optical modes is missing at Γ and rough near it. The potential has no spins, and magnetic scattering is left out.


Relaxed in the learned potential, S4 has the same structure as S10, with no atom over 0.01 Å from its counterpart. So these values
  are that one structure's, and can't tell those polymorphs apart.